# The melt: density, structure, diffusion, conductivity and viscosity: Ca2Sn5I2O6, polymorph S1

The nominal charges in Ca2Sn5I2O6 are Ca +2, Sn +2, I -1 and O -2.

Classical molecular dynamics of the melt in a learned interatomic potential, with diffusion from mean squared displacements and viscosity from the Green–Kubo relation. A melt has no memory of a polymorph, so this holds for the composition. The box holds 240 atoms for 82 ps, so the melt cannot part into two liquids or lose a gas as a real one might, and diffusion in so small a box is somewhat too slow. The nuclei are classical, and the potential has no explicit electrons.

A box of 240 atoms was melted at 2040 K and drawn out into a cube. Copies were run at 1.05, 1.2 and 1.35 times 1550 K, from which a slab of polymorph S1 showed signs of melting beside its melt in the runs on the crystal. The melting point may lie well below that. Each settled for 12 ps and was measured for 20 ps at zero pressure, and then ran for 50 ps at its mean volume with a weak thermostat. The time step was 2 fs.

A run is left out if it swelled to over 2.5 times the volume of the crystal at rest, as when something boils off, or if its volume drifted steadily by over 6% from the first three tenths of the measured stretch to the last three. So is any run hotter than one that swelled.

| T (K) | Volume over the crystal's | Drift (%) | Kept |
| --- | --- | --- | --- |
| 1630 | 1.24 ± 0.03 | -5.5 | yes |
| 1860 | 1.28 ± 0.02 | 1.6 | yes |
| 2090 | 1.32 ± 0.02 | 3.8 | yes |

At 1630 and 2090 K the volume still changed by over 3%, so the values there are rough.

## Density and heat capacity

The enthalpy is measured from the crystal at rest, whose volume is 23.29 Å³ per atom. Errors are from five blocks, and are doubled, since a melt's blocks are correlated. The density is 1.66054 × 68.234/V, where 68.234 is the mean atomic mass.

| T set (K) | T found (K) | Enthalpy (meV/atom) | V (Å³/atom) | Density (g/cm³) |
| --- | --- | --- | --- | --- |
| 1630 | 1653 | 621.8 ± 15.4 | 28.88 ± 0.62 | 3.924 ± 0.084 |
| 1860 | 1833 | 702.2 ± 13.8 | 29.73 ± 0.37 | 3.811 ± 0.048 |
| 2090 | 2096 | 807.6 ± 3.4 | 30.74 ± 0.51 | 3.686 ± 0.061 |

A melt that is still settling, or boiling, shows a drift. These are successive tenths of each measured stretch, as the enthalpy and V.

| Tenth | 1630 K | 1860 K | 2090 K |
| --- | --- | --- | --- |
| 1 | 659.1, 30.08 | 691.0, 30.03 | 817.5, 30.47 |
| 2 | 627.4, 29.99 | 697.1, 29.07 | 788.5, 29.24 |
| 3 | 610.0, 29.30 | 709.1, 28.90 | 805.6, 30.75 |
| 4 | 630.4, 28.24 | 732.2, 29.61 | 804.3, 30.98 |
| 5 | 621.9, 28.60 | 722.7, 30.35 | 814.7, 30.39 |
| 6 | 619.5, 29.07 | 706.8, 30.00 | 799.5, 30.81 |
| 7 | 600.2, 29.01 | 706.4, 29.88 | 801.8, 30.83 |
| 8 | 591.7, 28.09 | 690.4, 30.44 | 819.6, 31.95 |
| 9 | 626.6, 27.82 | 670.6, 29.69 | 811.1, 31.35 |
| 10 | 630.9, 28.57 | 695.2, 29.32 | 812.9, 30.57 |

A straight line's slope is Σ (T − T̄) y / Σ (T − T̄)², with the temperatures found, and its error is from the points' errors or their scatter, whichever is larger. With y = ln V the expansion is 13.88/99273 = 140 ± 60 × 10⁻⁶/K, and with y the enthalpy the heat capacity is 41501/99273 = 0.4180 meV/K per atom, or 4.85 ± 0.39 k.

## Structure

g(r) is the density of one element's atoms at a distance r from another's, over their mean density. It was gathered in steps of 0.05 Å, and is printed in steps of 0.1 Å from the first that isn't empty.

At 1630 K:

| r (Å) | O–O | O–Ca | O–Sn | O–I | Ca–Ca | Ca–Sn | Ca–I | Sn–Sn | Sn–I | I–I |
| --- | --- | --- | --- | --- | --- | --- | --- | --- | --- | --- |
| 1.75 | 0 | 0 | 0.06 | 0 | 0 | 0 | 0 | 0 | 0 | 0 |
| 1.85 | 0 | 0.06 | 1.48 | 0 | 0 | 0 | 0 | 0 | 0 | 0 |
| 1.95 | 0 | 0.71 | 5.93 | 0 | 0 | 0 | 0 | 0 | 0 | 0 |
| 2.05 | 0 | 2.79 | 8.67 | 0 | 0 | 0 | 0 | 0 | 0 | 0 |
| 2.15 | 0 | 5.80 | 6.64 | 0 | 0 | 0 | 0 | 0 | 0 | 0 |
| 2.25 | 0.03 | 7.12 | 4.01 | 0 | 0 | 0 | 0 | 0 | 0 | 0 |
| 2.35 | 0.11 | 6.29 | 2.12 | 0 | 0 | 0 | 0 | 0 | 0 | 0 |
| 2.45 | 0.45 | 4.88 | 1.17 | 0 | 0 | 0 | 0 | 0 | 0.01 | 0 |
| 2.55 | 0.95 | 3.33 | 0.72 | 0 | 0 | 0 | 0.03 | 0 | 0.02 | 0 |
| 2.65 | 1.64 | 2.30 | 0.47 | 0.01 | 0 | 0 | 0.14 | 0.03 | 0.12 | 0 |
| 2.75 | 2.46 | 1.49 | 0.39 | 0.02 | 0.01 | 0.04 | 0.60 | 0.08 | 0.39 | 0 |
| 2.85 | 2.81 | 1.00 | 0.37 | 0.05 | 0.11 | 0.13 | 1.33 | 0.22 | 0.58 | 0 |
| 2.95 | 2.98 | 0.84 | 0.35 | 0.12 | 0.18 | 0.35 | 2.28 | 0.51 | 0.87 | 0 |
| 3.05 | 2.74 | 0.62 | 0.35 | 0.23 | 0.31 | 0.78 | 2.65 | 0.80 | 0.99 | 0 |
| 3.15 | 2.51 | 0.55 | 0.39 | 0.35 | 0.59 | 1.38 | 3.02 | 1.19 | 1.08 | 0.03 |
| 3.25 | 2.14 | 0.44 | 0.42 | 0.56 | 1.20 | 2.00 | 2.56 | 1.60 | 1.09 | 0.08 |
| 3.35 | 1.69 | 0.47 | 0.47 | 0.75 | 1.52 | 2.53 | 2.26 | 1.81 | 1.25 | 0.18 |
| 3.45 | 1.44 | 0.44 | 0.52 | 0.99 | 1.78 | 2.61 | 1.94 | 1.98 | 1.22 | 0.40 |
| 3.55 | 1.22 | 0.49 | 0.56 | 1.15 | 1.99 | 2.66 | 1.58 | 2.04 | 1.20 | 0.55 |
| 3.65 | 1.06 | 0.48 | 0.65 | 1.30 | 2.17 | 2.59 | 1.23 | 2.09 | 1.34 | 0.78 |
| 3.75 | 0.94 | 0.56 | 0.71 | 1.36 | 2.29 | 2.41 | 1.12 | 2.04 | 1.35 | 1.05 |
| 3.85 | 0.85 | 0.61 | 0.75 | 1.44 | 2.09 | 2.31 | 0.91 | 1.83 | 1.31 | 1.27 |
| 3.95 | 0.78 | 0.63 | 0.82 | 1.49 | 2.15 | 2.02 | 0.80 | 1.62 | 1.28 | 1.33 |
| 4.05 | 0.77 | 0.74 | 0.93 | 1.36 | 1.74 | 1.83 | 0.76 | 1.31 | 1.21 | 1.39 |
| 4.15 | 0.72 | 0.77 | 0.99 | 1.27 | 1.73 | 1.52 | 0.68 | 1.09 | 1.13 | 1.31 |
| 4.25 | 0.76 | 0.86 | 1.05 | 1.23 | 1.29 | 1.18 | 0.70 | 0.95 | 1.20 | 1.44 |
| 4.35 | 0.77 | 0.89 | 1.08 | 1.17 | 1.14 | 1.01 | 0.67 | 0.82 | 1.18 | 1.48 |
| 4.45 | 0.75 | 0.96 | 1.21 | 1.10 | 1.07 | 0.84 | 0.74 | 0.76 | 1.02 | 1.40 |
| 4.55 | 0.75 | 1.09 | 1.26 | 1.01 | 0.79 | 0.72 | 0.60 | 0.72 | 1.01 | 1.36 |
| 4.65 | 0.81 | 1.12 | 1.32 | 1.01 | 0.77 | 0.60 | 0.53 | 0.69 | 0.95 | 1.32 |
| 4.75 | 0.80 | 1.26 | 1.33 | 1.00 | 0.63 | 0.61 | 0.63 | 0.69 | 0.95 | 1.22 |
| 4.85 | 0.80 | 1.30 | 1.31 | 0.95 | 0.65 | 0.57 | 0.60 | 0.67 | 0.99 | 1.23 |
| 4.95 | 0.80 | 1.22 | 1.28 | 0.99 | 0.59 | 0.56 | 0.72 | 0.67 | 0.96 | 1.16 |
| 5.05 | 0.88 | 1.24 | 1.21 | 0.97 | 0.57 | 0.55 | 0.69 | 0.68 | 0.97 | 1.06 |
| 5.15 | 0.89 | 1.19 | 1.12 | 0.99 | 0.58 | 0.55 | 0.69 | 0.71 | 0.98 | 1.02 |
| 5.25 | 0.93 | 1.11 | 1.09 | 0.99 | 0.57 | 0.61 | 0.78 | 0.74 | 0.93 | 1.04 |
| 5.35 | 0.94 | 1.05 | 1.05 | 1.06 | 0.56 | 0.62 | 0.78 | 0.77 | 1.02 | 1.02 |
| 5.45 | 0.93 | 1.00 | 1.01 | 1.12 | 0.57 | 0.66 | 0.90 | 0.79 | 1.01 | 0.96 |
| 5.55 | 1.01 | 0.90 | 0.95 | 1.10 | 0.68 | 0.75 | 0.91 | 0.85 | 0.99 | 0.91 |
| 5.65 | 1.03 | 0.85 | 0.96 | 1.10 | 0.62 | 0.75 | 0.91 | 0.85 | 1.03 | 0.87 |
| 5.75 | 1.04 | 0.85 | 0.95 | 1.13 | 0.72 | 0.84 | 0.99 | 0.91 | 1.03 | 0.90 |
| 5.85 | 1.03 | 0.85 | 0.92 | 1.09 | 0.76 | 0.89 | 1.00 | 0.98 | 1.05 | 0.86 |
| 5.95 | 1.02 | 0.79 | 0.89 | 1.09 | 0.76 | 0.91 | 1.07 | 1.02 | 1.03 | 0.83 |

At 1860 K:

| r (Å) | O–O | O–Ca | O–Sn | O–I | Ca–Ca | Ca–Sn | Ca–I | Sn–Sn | Sn–I | I–I |
| --- | --- | --- | --- | --- | --- | --- | --- | --- | --- | --- |
| 1.75 | 0 | 0 | 0.14 | 0 | 0 | 0 | 0 | 0 | 0 | 0 |
| 1.85 | 0 | 0.07 | 1.96 | 0 | 0 | 0 | 0 | 0 | 0 | 0 |
| 1.95 | 0 | 0.90 | 6.33 | 0 | 0 | 0 | 0 | 0 | 0 | 0 |
| 2.05 | 0 | 3.08 | 8.05 | 0 | 0 | 0 | 0 | 0 | 0 | 0 |
| 2.15 | 0.01 | 5.88 | 6.36 | 0 | 0 | 0 | 0 | 0 | 0 | 0 |
| 2.25 | 0.03 | 6.86 | 3.84 | 0 | 0 | 0 | 0 | 0 | 0 | 0 |
| 2.35 | 0.17 | 6.23 | 2.20 | 0 | 0 | 0 | 0 | 0 | 0 | 0 |
| 2.45 | 0.47 | 4.64 | 1.21 | 0 | 0 | 0 | 0 | 0 | 0.01 | 0 |
| 2.55 | 1.03 | 3.36 | 0.82 | 0 | 0 | 0 | 0.04 | 0.01 | 0.06 | 0 |
| 2.65 | 1.67 | 2.24 | 0.56 | 0.01 | 0 | 0.02 | 0.23 | 0.03 | 0.18 | 0 |
| 2.75 | 2.24 | 1.64 | 0.44 | 0.02 | 0.03 | 0.06 | 0.67 | 0.11 | 0.44 | 0 |
| 2.85 | 2.72 | 1.16 | 0.39 | 0.08 | 0.02 | 0.15 | 1.40 | 0.27 | 0.72 | 0 |
| 2.95 | 2.75 | 0.87 | 0.38 | 0.15 | 0.32 | 0.43 | 2.16 | 0.50 | 0.97 | 0.01 |
| 3.05 | 2.57 | 0.79 | 0.41 | 0.24 | 0.32 | 0.94 | 2.41 | 0.84 | 1.05 | 0.02 |
| 3.15 | 2.49 | 0.62 | 0.43 | 0.46 | 0.74 | 1.48 | 2.62 | 1.25 | 1.09 | 0.06 |
| 3.25 | 2.15 | 0.53 | 0.46 | 0.58 | 1.31 | 1.90 | 2.37 | 1.61 | 1.17 | 0.18 |
| 3.35 | 1.79 | 0.49 | 0.50 | 0.78 | 1.49 | 2.40 | 2.05 | 1.87 | 1.22 | 0.20 |
| 3.45 | 1.53 | 0.49 | 0.54 | 0.97 | 1.83 | 2.63 | 1.77 | 1.96 | 1.17 | 0.39 |
| 3.55 | 1.33 | 0.55 | 0.57 | 1.16 | 2.01 | 2.69 | 1.39 | 1.94 | 1.25 | 0.59 |
| 3.65 | 1.10 | 0.55 | 0.65 | 1.22 | 2.15 | 2.57 | 1.20 | 1.95 | 1.24 | 0.89 |
| 3.75 | 1.03 | 0.55 | 0.72 | 1.28 | 1.92 | 2.48 | 1.04 | 1.94 | 1.24 | 1.12 |
| 3.85 | 0.99 | 0.59 | 0.79 | 1.34 | 1.90 | 2.30 | 0.96 | 1.79 | 1.19 | 1.26 |
| 3.95 | 0.87 | 0.65 | 0.83 | 1.26 | 1.89 | 2.03 | 0.82 | 1.63 | 1.12 | 1.43 |
| 4.05 | 0.81 | 0.73 | 0.90 | 1.26 | 1.59 | 1.81 | 0.73 | 1.31 | 1.14 | 1.37 |
| 4.15 | 0.82 | 0.78 | 0.96 | 1.19 | 1.51 | 1.54 | 0.74 | 1.14 | 1.13 | 1.46 |
| 4.25 | 0.81 | 0.91 | 1.05 | 1.19 | 1.21 | 1.31 | 0.58 | 1.04 | 1.12 | 1.38 |
| 4.35 | 0.81 | 0.94 | 1.15 | 1.11 | 1.05 | 1.09 | 0.57 | 0.87 | 1.05 | 1.36 |
| 4.45 | 0.83 | 1.04 | 1.20 | 1.02 | 0.97 | 0.92 | 0.61 | 0.77 | 1.00 | 1.45 |
| 4.55 | 0.80 | 1.08 | 1.25 | 0.98 | 0.90 | 0.78 | 0.63 | 0.75 | 0.97 | 1.38 |
| 4.65 | 0.86 | 1.09 | 1.27 | 0.99 | 0.76 | 0.69 | 0.66 | 0.71 | 0.97 | 1.24 |
| 4.75 | 0.83 | 1.25 | 1.37 | 0.99 | 0.53 | 0.65 | 0.71 | 0.76 | 0.95 | 1.17 |
| 4.85 | 0.85 | 1.28 | 1.28 | 0.94 | 0.57 | 0.66 | 0.62 | 0.68 | 0.93 | 1.18 |
| 4.95 | 0.82 | 1.28 | 1.27 | 0.93 | 0.53 | 0.61 | 0.70 | 0.72 | 0.93 | 1.12 |
| 5.05 | 0.86 | 1.21 | 1.26 | 0.94 | 0.55 | 0.64 | 0.72 | 0.69 | 0.96 | 1.11 |
| 5.15 | 0.90 | 1.20 | 1.19 | 1.02 | 0.55 | 0.63 | 0.76 | 0.72 | 1.03 | 0.98 |
| 5.25 | 0.93 | 1.17 | 1.11 | 1.02 | 0.56 | 0.64 | 0.79 | 0.74 | 0.99 | 1.10 |
| 5.35 | 0.99 | 1.08 | 1.10 | 1.07 | 0.57 | 0.66 | 0.85 | 0.72 | 1.03 | 1.08 |
| 5.45 | 1.03 | 0.98 | 1.04 | 1.05 | 0.70 | 0.72 | 0.91 | 0.80 | 1.05 | 0.99 |
| 5.55 | 1.03 | 0.98 | 1.01 | 1.12 | 0.60 | 0.71 | 0.92 | 0.85 | 1.00 | 0.91 |
| 5.65 | 1.04 | 0.93 | 0.97 | 1.06 | 0.66 | 0.75 | 0.98 | 0.87 | 1.06 | 0.93 |
| 5.75 | 1.02 | 0.83 | 0.99 | 1.08 | 0.68 | 0.83 | 1.00 | 0.92 | 0.99 | 1.00 |
| 5.85 | 1.04 | 0.86 | 0.95 | 1.07 | 0.75 | 0.87 | 1.03 | 0.97 | 1.01 | 0.94 |
| 5.95 | 1.02 | 0.81 | 0.93 | 1.07 | 0.79 | 0.98 | 1.03 | 0.98 | 1.04 | 0.85 |

At 2090 K:

| r (Å) | O–O | O–Ca | O–Sn | O–I | Ca–Ca | Ca–Sn | Ca–I | Sn–Sn | Sn–I | I–I |
| --- | --- | --- | --- | --- | --- | --- | --- | --- | --- | --- |
| 1.75 | 0 | 0 | 0.27 | 0 | 0 | 0 | 0 | 0 | 0 | 0 |
| 1.85 | 0 | 0.23 | 2.40 | 0 | 0 | 0 | 0 | 0 | 0 | 0 |
| 1.95 | 0 | 1.21 | 6.46 | 0 | 0 | 0 | 0 | 0 | 0 | 0 |
| 2.05 | 0 | 3.69 | 7.61 | 0 | 0 | 0 | 0 | 0 | 0 | 0 |
| 2.15 | 0.01 | 5.77 | 5.86 | 0 | 0 | 0 | 0 | 0 | 0 | 0 |
| 2.25 | 0.06 | 6.34 | 3.79 | 0 | 0 | 0 | 0 | 0 | 0 | 0 |
| 2.35 | 0.20 | 5.69 | 2.15 | 0 | 0 | 0 | 0 | 0 | 0 | 0 |
| 2.45 | 0.51 | 4.45 | 1.41 | 0 | 0 | 0 | 0.02 | 0 | 0.01 | 0 |
| 2.55 | 1.00 | 3.11 | 1.00 | 0.01 | 0.01 | 0 | 0.06 | 0.01 | 0.07 | 0 |
| 2.65 | 1.53 | 2.11 | 0.65 | 0.02 | 0.01 | 0.02 | 0.23 | 0.06 | 0.26 | 0 |
| 2.75 | 2.08 | 1.61 | 0.55 | 0.06 | 0.05 | 0.07 | 0.77 | 0.19 | 0.47 | 0 |
| 2.85 | 2.39 | 1.06 | 0.49 | 0.10 | 0.15 | 0.23 | 1.48 | 0.34 | 0.71 | 0 |
| 2.95 | 2.57 | 0.96 | 0.45 | 0.17 | 0.22 | 0.51 | 2.11 | 0.61 | 0.92 | 0 |
| 3.05 | 2.53 | 0.72 | 0.46 | 0.31 | 0.70 | 0.95 | 2.48 | 0.93 | 1.09 | 0.04 |
| 3.15 | 2.29 | 0.66 | 0.47 | 0.42 | 0.89 | 1.52 | 2.61 | 1.35 | 1.15 | 0.06 |
| 3.25 | 2.11 | 0.60 | 0.51 | 0.66 | 1.20 | 1.80 | 2.32 | 1.51 | 1.14 | 0.16 |
| 3.35 | 1.87 | 0.53 | 0.54 | 0.75 | 1.42 | 2.14 | 1.91 | 1.83 | 1.13 | 0.28 |
| 3.45 | 1.57 | 0.51 | 0.58 | 0.92 | 1.76 | 2.30 | 1.95 | 1.88 | 1.17 | 0.53 |
| 3.55 | 1.39 | 0.52 | 0.63 | 1.04 | 2.04 | 2.35 | 1.46 | 1.99 | 1.22 | 0.62 |
| 3.65 | 1.20 | 0.54 | 0.67 | 1.10 | 1.96 | 2.33 | 1.22 | 1.92 | 1.21 | 0.86 |
| 3.75 | 1.06 | 0.58 | 0.72 | 1.26 | 2.04 | 2.37 | 1.11 | 1.87 | 1.16 | 1.11 |
| 3.85 | 1.04 | 0.59 | 0.78 | 1.23 | 2.00 | 2.15 | 1.08 | 1.75 | 1.10 | 1.34 |
| 3.95 | 0.95 | 0.67 | 0.83 | 1.21 | 1.97 | 1.95 | 0.85 | 1.60 | 1.08 | 1.39 |
| 4.05 | 0.89 | 0.73 | 0.90 | 1.30 | 1.72 | 1.83 | 0.82 | 1.43 | 1.14 | 1.48 |
| 4.15 | 0.87 | 0.81 | 1.01 | 1.22 | 1.58 | 1.52 | 0.68 | 1.19 | 1.08 | 1.58 |
| 4.25 | 0.87 | 0.81 | 1.05 | 1.17 | 1.47 | 1.26 | 0.73 | 1.05 | 1.03 | 1.54 |
| 4.35 | 0.86 | 0.95 | 1.09 | 1.15 | 1.28 | 1.09 | 0.72 | 0.89 | 1.02 | 1.40 |
| 4.45 | 0.82 | 1.03 | 1.19 | 1.04 | 1.27 | 0.90 | 0.67 | 0.82 | 0.96 | 1.40 |
| 4.55 | 0.83 | 1.09 | 1.23 | 1.04 | 0.96 | 0.80 | 0.66 | 0.81 | 0.97 | 1.46 |
| 4.65 | 0.87 | 1.14 | 1.27 | 1.03 | 0.83 | 0.75 | 0.66 | 0.79 | 0.94 | 1.24 |
| 4.75 | 0.90 | 1.24 | 1.27 | 0.97 | 0.78 | 0.72 | 0.71 | 0.76 | 0.97 | 1.10 |
| 4.85 | 0.90 | 1.22 | 1.27 | 1.01 | 0.77 | 0.70 | 0.68 | 0.74 | 0.93 | 1.14 |
| 4.95 | 0.85 | 1.29 | 1.26 | 0.97 | 0.73 | 0.63 | 0.71 | 0.72 | 0.95 | 1.16 |
| 5.05 | 0.92 | 1.28 | 1.24 | 0.96 | 0.65 | 0.67 | 0.69 | 0.71 | 0.96 | 1.09 |
| 5.15 | 0.92 | 1.29 | 1.19 | 1.01 | 0.58 | 0.68 | 0.79 | 0.77 | 1.01 | 1.10 |
| 5.25 | 0.98 | 1.19 | 1.14 | 1.00 | 0.61 | 0.72 | 0.79 | 0.76 | 0.95 | 1.13 |
| 5.35 | 0.98 | 1.12 | 1.10 | 1.01 | 0.68 | 0.75 | 0.85 | 0.78 | 1.01 | 0.97 |
| 5.45 | 1.00 | 1.13 | 1.04 | 1.07 | 0.77 | 0.72 | 0.87 | 0.83 | 0.98 | 0.98 |
| 5.55 | 1.01 | 1.02 | 1.01 | 1.00 | 0.61 | 0.77 | 0.86 | 0.81 | 1.00 | 1.03 |
| 5.65 | 1.03 | 0.98 | 0.99 | 1.02 | 0.72 | 0.78 | 0.92 | 0.87 | 1.01 | 0.91 |
| 5.75 | 1.00 | 0.99 | 0.99 | 1.05 | 0.68 | 0.82 | 1.00 | 0.92 | 1.02 | 0.90 |
| 5.85 | 1.06 | 0.93 | 0.95 | 1.05 | 0.79 | 0.91 | 0.96 | 0.97 | 1.05 | 0.95 |
| 5.95 | 1.08 | 0.92 | 0.93 | 1.01 | 0.89 | 0.95 | 1.00 | 0.99 | 1.05 | 0.91 |

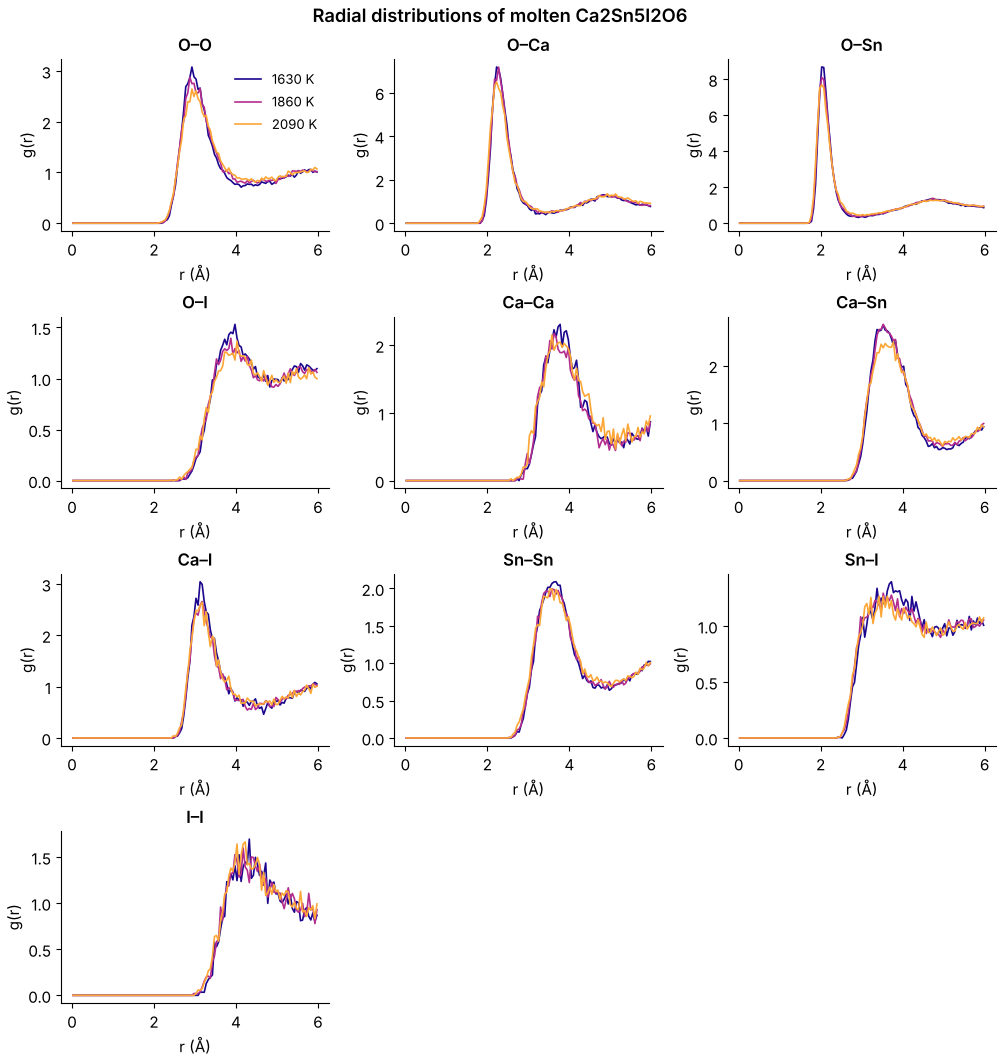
The radial distribution of each pair of elements in molten Ca2Sn5I2O6, at 1630, 1860 and 2090 K.

The number of neighbours is the integral of 4πr²ρ g(r) out to the minimum after the first peak, on the finer steps. A peak under 0.8 doesn't count, and a pair is left out unless g(r), smoothed, then falls to under 1 and under 0.6 of the peak within the range gathered.

| T (K) | Pair | Peak (Å) | Height | Minimum (Å) | Of the second round the first | Of the first round the second |
| --- | --- | --- | --- | --- | --- | --- |
| 1630 | O–O | 2.93 | 3.1 | 4.15 | 4.94 | 4.94 |
| 1860 | O–O | 2.88 | 2.9 | 4.25 | 5.13 | 5.13 |
| 2090 | O–O | 2.93 | 2.6 | 4.50 | 5.63 | 5.63 |
| 1630 | O–Ca | 2.23 | 7.2 | 3.40 | 1.32 | 3.95 |
| 1860 | O–Ca | 2.27 | 7.2 | 3.45 | 1.33 | 3.98 |
| 2090 | O–Ca | 2.23 | 6.5 | 3.45 | 1.26 | 3.77 |
| 1630 | O–Sn | 2.02 | 8.7 | 2.95 | 2.16 | 2.60 |
| 1860 | O–Sn | 2.02 | 8.1 | 2.90 | 2.10 | 2.52 |
| 2090 | O–Sn | 2.02 | 7.7 | 3.00 | 2.12 | 2.54 |
| 1630 | Ca–Ca | 3.78 | 2.3 | 5.35 | 2.71 | 2.71 |
| 1860 | Ca–Ca | 3.62 | 2.2 | 5.10 | 2.28 | 2.28 |
| 2090 | Ca–Ca | 3.78 | 2.0 | 5.15 | 2.48 | 2.48 |
| 1630 | Ca–Sn | 3.53 | 2.7 | 5.15 | 6.92 | 2.77 |
| 1860 | Ca–Sn | 3.53 | 2.7 | 5.00 | 6.64 | 2.65 |
| 2090 | Ca–Sn | 3.58 | 2.4 | 5.00 | 6.21 | 2.48 |
| 1630 | Ca–I | 3.12 | 3.0 | 4.70 | 1.93 | 1.93 |
| 1860 | Ca–I | 3.18 | 2.7 | 4.35 | 1.52 | 1.52 |
| 2090 | Ca–I | 3.18 | 2.6 | 4.60 | 1.72 | 1.72 |
| 1630 | Sn–Sn | 3.68 | 2.1 | 5.00 | 5.62 | 5.62 |
| 1860 | Sn–Sn | 3.58 | 2.0 | 4.90 | 5.28 | 5.28 |
| 2090 | Sn–Sn | 3.53 | 2.0 | 5.05 | 5.59 | 5.59 |
| 2090 | I–I | 4.23 | 1.7 | 5.75 | 3.15 | 3.15 |

## Diffusion

The mean squared displacement of O, in Å²:

| Time (ps) | 1630 K | 1860 K | 2090 K |
| --- | --- | --- | --- |
| 0.1 | 0.48 | 0.59 | 0.75 |
| 0.2 | 0.80 | 1.01 | 1.31 |
| 0.3 | 1.10 | 1.42 | 1.88 |
| 0.4 | 1.37 | 1.81 | 2.43 |
| 0.7 | 2.09 | 2.92 | 4.03 |
| 1.2 | 3.13 | 4.59 | 6.56 |
| 1.9 | 4.44 | 6.76 | 9.97 |
| 3.1 | 6.54 | 10.38 | 15.78 |
| 5.0 | 9.85 | 16.09 | 24.73 |
| 7.5 | 13.98 | 23.20 | 36.54 |
| 10.0 | 18.38 | 30.75 | 48.67 |
| 12.5 | 22.75 | 38.73 | 61.18 |
| 15.0 | 27.17 | 46.55 | 74.49 |
| 17.5 | 31.46 | 54.07 | 87.21 |
| 20.0 | 35.66 | 61.47 | 99.70 |

The mean squared displacement of Ca, in Å²:

| Time (ps) | 1630 K | 1860 K | 2090 K |
| --- | --- | --- | --- |
| 0.1 | 0.42 | 0.51 | 0.61 |
| 0.2 | 0.71 | 0.89 | 1.13 |
| 0.3 | 0.97 | 1.26 | 1.63 |
| 0.4 | 1.21 | 1.61 | 2.13 |
| 0.7 | 1.84 | 2.59 | 3.55 |
| 1.2 | 2.71 | 4.04 | 5.79 |
| 1.9 | 3.83 | 5.94 | 8.80 |
| 3.1 | 5.65 | 9.19 | 13.87 |
| 5.0 | 8.36 | 14.03 | 21.60 |
| 7.5 | 11.81 | 19.71 | 31.67 |
| 10.0 | 15.17 | 25.94 | 42.54 |
| 12.5 | 18.31 | 32.12 | 53.87 |
| 15.0 | 21.97 | 38.35 | 64.82 |
| 17.5 | 25.24 | 43.05 | 76.86 |
| 20.0 | 29.56 | 48.81 | 89.53 |

The mean squared displacement of Sn, in Å²:

| Time (ps) | 1630 K | 1860 K | 2090 K |
| --- | --- | --- | --- |
| 0.1 | 0.24 | 0.28 | 0.33 |
| 0.2 | 0.62 | 0.74 | 0.88 |
| 0.3 | 0.94 | 1.17 | 1.44 |
| 0.4 | 1.23 | 1.58 | 1.98 |
| 0.7 | 2.00 | 2.71 | 3.54 |
| 1.2 | 3.07 | 4.37 | 5.98 |
| 1.9 | 4.38 | 6.52 | 9.35 |
| 3.1 | 6.48 | 10.09 | 15.04 |
| 5.0 | 9.80 | 15.57 | 23.62 |
| 7.5 | 13.95 | 22.28 | 34.87 |
| 10.0 | 18.12 | 28.92 | 46.99 |
| 12.5 | 22.54 | 36.04 | 57.78 |
| 15.0 | 27.00 | 42.94 | 68.88 |
| 17.5 | 31.39 | 49.66 | 79.38 |
| 20.0 | 36.29 | 56.47 | 88.57 |

The mean squared displacement of I, in Å²:

| Time (ps) | 1630 K | 1860 K | 2090 K |
| --- | --- | --- | --- |
| 0.1 | 0.29 | 0.34 | 0.38 |
| 0.2 | 0.92 | 1.09 | 1.23 |
| 0.3 | 1.58 | 1.93 | 2.22 |
| 0.4 | 2.18 | 2.72 | 3.19 |
| 0.7 | 3.68 | 4.80 | 5.90 |
| 1.2 | 5.62 | 7.82 | 10.06 |
| 1.9 | 8.05 | 11.82 | 15.69 |
| 3.1 | 12.20 | 18.48 | 25.35 |
| 5.0 | 18.67 | 28.68 | 40.89 |
| 7.5 | 27.42 | 42.07 | 62.03 |
| 10.0 | 37.31 | 55.55 | 84.50 |
| 12.5 | 47.00 | 70.54 | 106.48 |
| 15.0 | 57.72 | 84.84 | 128.86 |
| 17.5 | 67.02 | 97.58 | 151.83 |
| 20.0 | 77.93 | 109.51 | 179.53 |

D is a sixth of the slope between a tenth and four tenths of the run, with an error from resampling the atoms. The table has it in 10⁻⁵ cm²/s, which is a tenth of an Å²/ps.

| Element | 1630 K | 1860 K | 2090 K |
| --- | --- | --- | --- |
| O | 2.89 ± 0.18 | 5.09 ± 0.34 | 8.38 ± 0.51 |
| Ca | 2.32 ± 0.25 | 3.89 ± 0.37 | 7.53 ± 0.97 |
| Sn | 2.93 ± 0.20 | 4.56 ± 0.36 | 7.28 ± 0.52 |
| I | 6.60 ± 0.75 | 9.11 ± 1.08 | 15.24 ± 1.57 |

## Ionic conductivity

If the ions moved independently with their nominal charges, σ would be Σ N q² D / (V kT), which is 16.02 S/cm when q is in e, D in Å²/ps, V in Å³ and kT in eV. At 1630 K that is 16.02 × (96 × 2² × 0.2885 + 32 × 2² × 0.2316 + 80 × 2² × 0.2934 + 32 × 1² × 0.6605)/(6930 × 0.1405) = 4.20 S/cm. Ions that are bound in a complex move together and carry less. So the second value uses the growth of the squared total dipole, Σ q r, between 1 and 3 ps, in the place of 6 t Σ N q² D. Its error is from five blocks.

| T (K) | Independent (S/cm) | Dipole's growth over 6 t V (e²/Å ps) | Together (S/cm) |
| --- | --- | --- | --- |
| 1630 | 4.20 ± 0.17 | 1.10e-2 ± 1.02e-3 | 1.26 ± 0.12 |
| 1860 | 5.89 ± 0.26 | 2.54e-2 ± 6.17e-3 | 2.54 ± 0.62 |
| 2090 | 8.44 ± 0.35 | 3.06e-2 ± 4.76e-3 | 2.73 ± 0.42 |

## Viscosity

The viscosity is V/kT times the integral of a shear stress's correlation with itself. Five independent shear stresses were followed, each in two halves of the run, and the error is the standard error of those ten. The table has the integral in mPa s against its upper limit.

| Limit (ps) | 1630 K | 1860 K | 2090 K |
| --- | --- | --- | --- |
| 0.2 | 1.15 ± 0.05 | 1.01 ± 0.06 | 0.90 ± 0.05 |
| 0.4 | 1.38 ± 0.07 | 1.11 ± 0.10 | 1.00 ± 0.08 |
| 0.6 | 1.66 ± 0.11 | 1.13 ± 0.14 | 1.12 ± 0.12 |
| 0.8 | 1.86 ± 0.13 | 1.26 ± 0.17 | 1.14 ± 0.15 |
| 1.0 | 2.04 ± 0.17 | 1.33 ± 0.18 | 1.18 ± 0.16 |
| 1.2 | 2.18 ± 0.20 | 1.39 ± 0.17 | 1.23 ± 0.19 |
| 1.4 | 2.38 ± 0.21 | 1.39 ± 0.20 | 1.21 ± 0.22 |
| 1.6 | 2.42 ± 0.21 | 1.41 ± 0.23 | 1.18 ± 0.21 |
| 1.8 | 2.45 ± 0.24 | 1.45 ± 0.23 | 1.19 ± 0.19 |
| 2.0 | 2.48 ± 0.27 | 1.46 ± 0.23 | 1.15 ± 0.18 |
| 2.2 | 2.55 ± 0.33 | 1.40 ± 0.22 | 1.09 ± 0.18 |
| 2.4 | 2.53 ± 0.36 | 1.44 ± 0.23 | 1.03 ± 0.21 |
| 2.6 | 2.56 ± 0.40 | 1.52 ± 0.23 | 1.02 ± 0.21 |
| 2.8 | 2.57 ± 0.45 | 1.54 ± 0.23 | 0.99 ± 0.20 |
| 3.0 | 2.62 ± 0.50 | 1.54 ± 0.24 | 0.99 ± 0.19 |
| 3.2 | 2.62 ± 0.57 | 1.63 ± 0.27 | 1.00 ± 0.19 |
| 3.4 | 2.55 ± 0.62 | 1.60 ± 0.26 | 1.02 ± 0.19 |
| 3.6 | 2.57 ± 0.67 | 1.61 ± 0.26 | 1.02 ± 0.18 |
| 3.8 | 2.59 ± 0.71 | 1.60 ± 0.27 | 1.05 ± 0.18 |
| 4.0 | 2.57 ± 0.74 | 1.60 ± 0.31 | 0.96 ± 0.17 |

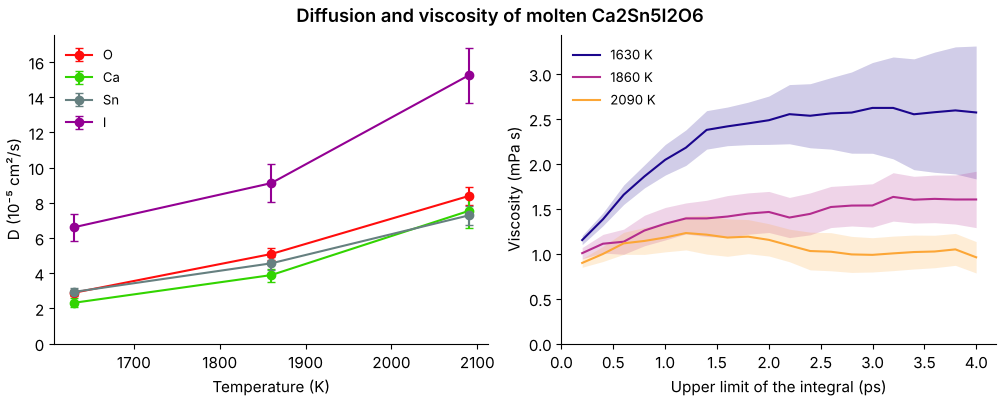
Each element's diffusion coefficient in molten Ca2Sn5I2O6 against temperature (left), and the Green–Kubo integral of its shear stress with its standard error (right). Its noise grows with the limit, so a viscosity is read from the first stretch that rises by under 15%, if there is one, and leaves out any later drift.

Noise grows with the limit, so the value taken is the mean over the first stretch, from 0.6, 1, 1.4 or 2 ps to twice that, in which the integral rises by under 15%. Half that stretch's change is added to its error in quadrature. Failing such a stretch the last is used, and gives only a lower limit if the rise is larger than the error. At 1630 K it is 2.49 ± 0.32 mPa s, from 1.4 to 2.8 ps. At 1860 K it is 1.41 ± 0.22 mPa s, from 1 to 2 ps. At 2090 K it is 1.17 ± 0.17 mPa s, from 0.6 to 1.2 ps.
